# Growing a film: the amorphous limit and substrates: MnSnN6O18, polymorph S1

The nominal charges in MnSnN6O18 are Mn +4, Sn +2, N +5 and O -2.

Five copies of S1, of 104 atoms each, were melted in the learned potential at 2500 K, which is superheated and no melting point, and held there for 8 ps. Each liquid was relaxed as it stood, and also cooled from 1875 to 500 K at 43 K/ps and then relaxed.

To melt it, the crystal was expanded and heated in steps. The slowest element's mean square displacement in each step, as the median of the five, and then in each held liquid over its second half:
```
1200 K  0.82 Å²
1600 K  3.31 Å²
2000 K  3.50 Å²
2500 K  8.32 Å²
in the liquids: 13.6 7.5 5.6 5.6 8.7 Å²
```

Energies in meV/atom at 0 K. Strongest Bragg peak (S1 has 0.96; above 0.5 not counted as a glass). Share of the nominal anions bonded to another one.
```
melt  quench   E - E(S1)  V/V(S1)  Bragg peak  paired anions
   1  at once     +166.6     1.31        0.14           0.08  not fully relaxed
   2  at once     +161.6     1.30        0.14           0.11
   3  at once     +144.8     1.30        0.10           0.11  not fully relaxed
   4  at once     +116.5     1.21        0.11           0.11
   5  at once     +122.7     1.23        0.09           0.11
   1  cooled       +89.8     1.26        0.12           0.11
   2  cooled      +126.0     1.32        0.14           0.11
   3  cooled      +100.4     1.26        0.14           0.14
   4  cooled       +88.9     1.23        0.12           0.14
   5  cooled       +89.6     1.26        0.13           0.11
at once: 5 glasses, lowest +116.5, mean +142.4, standard deviation 22.5
cooled: 5 glasses, lowest +88.9, mean +98.9, standard deviation 15.9
```

The samples are small and were cooled in picoseconds, so a real amorphous film would lie lower, and the limit is an upper bound. The standard deviation is between melts, and leaves out the error of the potential. Only lattices were compared, with nothing calculated of the interface or of reactions at it. Matches in large cells often arise by chance. The glasses have more bonds between anions than the crystal, so they aren't quite the same compound in another arrangement.

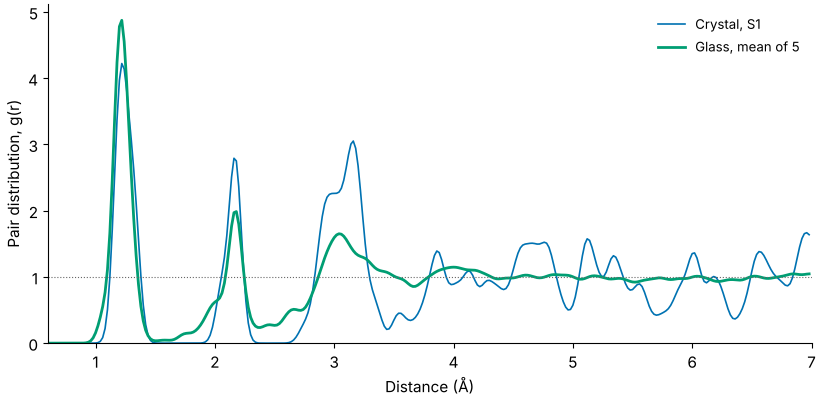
The pair distribution of all atoms in S1 and in the cooled glasses, broadened by 0.05 Å.

Each close polymorph's matches follow. Planes are indexed in the conventional cell on the first line, and a positive strain stretches the film.

```
S1: P3, a b c 8.185 8.185 5.079, angles 90.0 90.0 120.0, from DFT
substrate  face        film plane  cells, film:substrate  area (Å²)  film's strains (%)
AlN        (0 0 0 1)   (0 0 1)                       1:7       58.3  +0.25 +0.25
Al2O3      (0 0 0 1)   (0 0 1)                       1:3       58.6  +0.51 +0.51
SiC        (0 0 0 1)   (0 0 1)                       1:7       57.3  -0.64 -0.64
InP        (1 1 1)     (0 0 1)                       1:4       60.0  +1.71 +1.71
Pt         (1 1 1)     (0 0 1)                       1:9       60.1  +1.82 +1.82
Ge         (1 1 1)     (0 0 1)                       1:4       55.4  -2.31 -2.31
substrates that match: 10 of 29, the first 6 shown
```

```
S2: P-1, a b c 6.800 7.324 7.487, angles 70.5 73.5 79.8, from DFT
substrate  face        film plane  cells, film:substrate  area (Å²)  film's strains (%)
InP        (1 1 0)     (0 0 1)                       2:4       98.0  +1.56 -1.57
Pt         (1 1 1)     (1 0 0)                      2:15      100.2  -1.15 -1.93
MgO        (1 1 0)     (0 0 1)                       2:8       99.2  +2.15 -1.00
CaF2       (1 1 1)     (0 1 0)                       2:8      101.5  +2.47 +1.42
Si         (1 1 1)     (0 1 0)                       2:8      102.3  +2.88 +1.83
GaP        (1 1 1)     (0 1 0)                       2:8      102.5  +2.97 +1.92
substrates that match: 6 of 29
```

```
S6: P1, a b c 7.347 9.040 10.295, angles 93.7 107.3 92.9, from DFT
substrate  face        film plane  cells, film:substrate  area (Å²)  film's strains (%)
Pt         (1 1 1)     (0 1 1)                      1:15      100.2  +0.05 -1.81
MgO        (1 1 0)     (0 1 1)                       1:8       99.2  -0.89 -1.96
InP        (1 1 0)     (0 1 1)                       1:4       98.0  -1.46 -2.53
substrates that match: 3 of 29
```

```
S5: P-1, a b c 7.130 7.171 7.571, angles 63.2 72.3 71.4, from DFT
substrate  face        film plane  cells, film:substrate  area (Å²)  film's strains (%)
InP        (1 1 0)     (0 0 1)                       1:2       49.0  +1.41 -0.25
MgO        (1 1 0)     (0 0 1)                       1:4       49.6  +2.00 +0.33
CaF2       (0 0 1)     (1 1 1)                       1:4       58.6  +2.71 -2.63
ZnO        (0 0 0 1)   (0 1 0)                      2:11       99.4  -1.14 -2.23
LiF        (0 0 1)     (0 1 0)                      2:13      102.8  +2.47 -2.47
Pt         (1 1 1)     (0 0 1)                      2:15      100.2  +2.52 +0.92
substrates that match: 10 of 29, the first 6 shown
```

```
S7: P1, a b c 7.314 9.020 10.069, angles 93.2 103.9 93.1, from DFT, at this ordering's positions with shared sites taken as one
substrate  face        film plane  cells, film:substrate  area (Å²)  film's strains (%)
Cu         (1 1 1)     (1 0 -1)                     1:18       98.8  +2.33 -1.68
MgO        (1 1 0)     (0 1 1)                       1:8       99.2  +1.11 -2.54
Pt         (1 1 1)     (0 1 1)                      1:15      100.2  +2.42 -2.72
MgF2       (1 1 0)     (1 0 -1)                      1:5       98.4  +2.96 -2.66
substrates that match: 4 of 29
```

```
F1: P-3, a b c 8.211 8.211 5.026, angles 90.0 90.0 120.0, from DFT, at this ordering's positions with shared sites taken as one
substrate  face        film plane  cells, film:substrate  area (Å²)  film's strains (%)
AlN        (0 0 0 1)   (0 0 1)                       1:7       58.3  -0.07 -0.07
Al2O3      (0 0 0 1)   (0 0 1)                       1:3       58.6  +0.18 +0.18
SiC        (0 0 0 1)   (0 0 1)                       1:7       57.3  -0.95 -0.95
InP        (1 1 1)     (0 0 1)                       1:4       60.0  +1.38 +1.38
Pt         (1 1 1)     (0 0 1)                       1:9       60.1  +1.49 +1.49
Ge         (1 1 1)     (0 0 1)                       1:4       55.4  -2.62 -2.62
substrates that match: 12 of 29, the first 6 shown
```

```
F2: P1, a b c 6.733 8.613 12.070, angles 87.8 75.3 84.5, from DFT, at this ordering's positions with shared sites taken as one
substrate  face        film plane  cells, film:substrate  area (Å²)  film's strains (%)
MgO        (0 0 1)     (0 1 0)                       1:9       78.9  +2.61 -2.23
Cu         (1 1 1)     (0 1 -1)                     1:18       98.8  +1.72 -1.07
BaF2       (1 1 0)     (1 0 1)                       1:4      107.5  +1.80 +0.19
Au         (1 1 1)     (0 0 1)                      2:16      116.6  +2.49 -1.43
CaF2       (0 0 1)     (0 0 1)                       2:8      117.2  +2.90 -1.36
substrates that match: 5 of 29
```

```
S44: P1, a b c 6.891 7.408 7.713, angles 70.6 68.1 69.5, from DFT
substrate  face        film plane  cells, film:substrate  area (Å²)  film's strains (%)
BaF2       (1 1 0)     (1 0 0)                       1:2       53.8  +2.05 -2.23
InP        (1 1 1)     (1 0 1)                       1:4       60.0  +1.68 -2.85
Pt         (1 1 1)     (1 0 0)                      2:16      106.9  +0.29 -1.07
MgO        (1 1 1)     (0 1 0)                      2:13       98.7  +1.72 -1.65
Au         (1 1 1)     (1 0 0)                      2:15      109.3  +1.95 -0.48
Cu         (1 1 1)     (0 0 1)                      2:18       98.8  +2.20 +1.11
substrates that match: 9 of 29, the first 6 shown
```

```
S10: P-1, a b c 6.943 7.128 7.864, angles 87.4 66.4 66.1, from DFT
substrate  face        film plane  cells, film:substrate  area (Å²)  film's strains (%)
GaP        (0 0 1)     (0 0 1)                       2:6       88.8  +0.90 -2.81
Si         (0 0 1)     (0 0 1)                       2:6       88.6  +0.81 -2.89
SrTiO3     (0 0 1)     (0 0 1)                       2:6       91.1  +2.23 -1.52
MgO        (1 1 1)     (0 1 0)                      2:13       98.7  +1.35 -2.69
Au         (1 1 1)     (1 1 0)                      2:15      109.3  -1.73 -2.71
Pt         (1 1 1)     (0 1 0)                      2:15      100.2  +2.73 -2.47
substrates that match: 14 of 29, the first 6 shown
```

Those substrates' conventional cells, in Å, as relaxed in r²SCAN+rVV10:
```
AlN      P6_3mc    3.101 3.101 4.969
Al2O3    R-3c      4.750 4.750 12.962
SiC      P6_3mc    3.074 3.074 10.063
InP      F-43m     5.887 5.887 5.887
Pt       Fm-3m     3.929 3.929 3.929
Ge       Fd-3m     5.654 5.654 5.654
MgO      Fm-3m     4.187 4.187 4.187
CaF2     Fm-3m     5.413 5.413 5.413
Si       Fd-3m     5.434 5.434 5.434
GaP      F-43m     5.439 5.439 5.439
ZnO      P6_3mc    3.231 3.231 5.201
LiF      Fm-3m     3.977 3.977 3.977
Cu       Fm-3m     3.561 3.561 3.561
MgF2     P4_2/mnm  4.595 4.595 3.030
BaF2     Fm-3m     6.166 6.166 6.166
Au       Fm-3m     4.103 4.103 4.103
SrTiO3   Pm-3m     3.897 3.897 3.897
```
